# Growing a film: the amorphous limit and substrates: Sr5Ge2Cl2, polymorph S1

The nominal charges in Sr5Ge2Cl2 are Sr +2, Ge -4 and Cl -1.

Five copies of S1, of 108 atoms each, were melted in the learned potential at 2500 K, which is superheated and no melting point, and held there for 8 ps. Each liquid was relaxed as it stood, and also cooled from 1875 to 500 K at 43 K/ps and then relaxed.

To melt it, the crystal was expanded and heated in steps. The slowest element's mean square displacement in each step, as the median of the five, and then in each held liquid over its second half:
```
1200 K  0.49 Å²
1600 K  0.77 Å²
2000 K  1.36 Å²
2500 K  6.17 Å²
in the liquids: 14.3 15.6 14.4 15.1 13.7 Å²
```

Energies in meV/atom at 0 K. Strongest Bragg peak (S1 has 0.46; above 0.5 not counted as a glass, a test that a recrystallised sample would pass here). Share of the nominal anions bonded to another one.
```
melt  quench   E - E(S1)  V/V(S1)  Bragg peak  paired anions
   1  at once     +133.3     1.09        0.18           0.25
   2  at once     +131.1     1.12        0.17           0.17
   3  at once     +155.8     1.08        0.15           0.21
   4  at once     +140.6     1.13        0.14           0.10
   5  at once     +148.1     1.10        0.13           0.25
   1  cooled       +74.2     1.04        0.15           0.08
   2  cooled      +125.6     1.08        0.19           0.19
   3  cooled       +84.4     1.07        0.15           0.04
   4  cooled      +109.0     1.09        0.14           0.10
   5  cooled      +106.5     1.10        0.15           0.08
at once: 5 glasses, lowest +131.1, mean +141.8, standard deviation 10.3
cooled: 5 glasses, lowest +74.2, mean +99.9, standard deviation 20.5
```

The samples are small and were cooled in picoseconds, so a real amorphous film would lie lower, and the limit is an upper bound. The standard deviation is between melts, and leaves out the error of the potential. Only lattices were compared, with nothing calculated of the interface or of reactions at it. Matches in large cells often arise by chance. The glasses have more bonds between anions than the crystal, so they aren't quite the same compound in another arrangement.

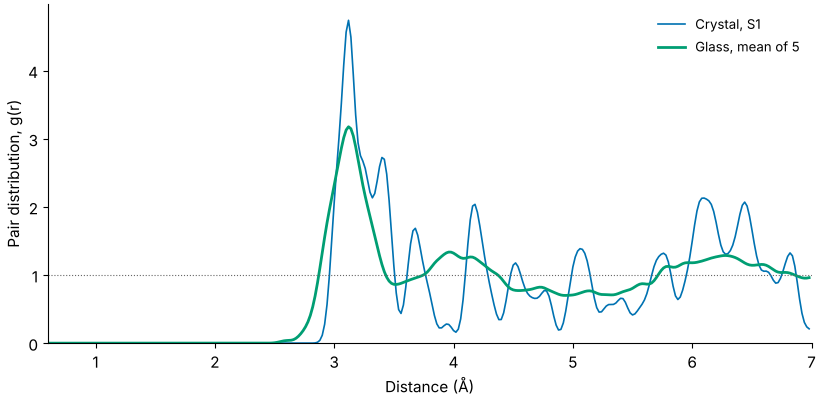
The pair distribution of all atoms in S1 and in the cooled glasses, broadened by 0.05 Å.

Each close polymorph's matches follow. Planes are indexed in the conventional cell on the first line, and a positive strain stretches the film.

```
S1: Pcca, a b c 9.083 7.562 16.224, angles 90.0 90.0 90.0, from DFT
substrates that match: 0 of 29
```

```
S11: P1, a b c 9.425 11.709 16.235, angles 90.6 98.2 107.7, from DFT
substrate  face        film plane  cells, film:substrate  area (Å²)  film's strains (%)
MgO        (0 0 1)     (0 0 1)                      1:12      105.2  +1.19 -1.15
InP        (0 0 1)     (0 0 1)                       1:6      104.0  +0.61 -1.73
GaP        (1 1 0)     (0 0 1)                       1:5      104.6  +1.62 -2.11
Si         (1 1 0)     (0 0 1)                       1:5      104.4  +1.54 -2.20
CaF2       (1 1 0)     (0 0 1)                       1:5      103.6  +1.13 -2.59
SrTiO3     (1 1 0)     (0 0 1)                       1:5      107.4  +2.97 -0.82
substrates that match: 6 of 29
```

```
S16: Iba2, a b c 7.454 18.084 16.453, angles 90.0 90.0 90.0, from DFT
substrates that match: 0 of 29
```

```
S9: P2_1, a b c 7.545 9.065 24.740, angles 90.0 97.8 90.0, from DFT
substrates that match: 0 of 29
```

```
S10: P2_1/c, a b c 16.715 8.949 7.555, angles 90.0 93.8 90.0, from DFT
substrate  face        film plane  cells, film:substrate  area (Å²)  film's strains (%)
Cu         (1 1 1)     (1 0 0)                      1:12       65.9  -0.02 -2.53
BaF2       (1 1 1)     (1 0 0)                       1:4       65.8  -0.05 -2.56
substrates that match: 2 of 29
```

```
S6: P-1, a b c 7.545 12.618 18.966, angles 103.5 93.6 104.6, from DFT
substrates that match: 0 of 29
```

```
S17: P1, a b c 7.490 9.052 24.957, angles 90.0 81.5 89.7, from DFT
substrates that match: 0 of 29
```

```
S5: Cc, a b c 17.821 17.939 7.534, angles 90.0 111.3 90.0, from DFT
substrates that match: 0 of 29
```

```
S7: P1, a b c 8.895 11.731 11.740, angles 99.0 103.5 103.5, from DFT
substrates that match: 0 of 29
```

Those substrates' conventional cells, in Å, as relaxed in r²SCAN+rVV10:
```
MgO      Fm-3m     4.187 4.187 4.187
InP      F-43m     5.887 5.887 5.887
GaP      F-43m     5.439 5.439 5.439
Si       Fd-3m     5.434 5.434 5.434
CaF2     Fm-3m     5.413 5.413 5.413
SrTiO3   Pm-3m     3.897 3.897 3.897
Cu       Fm-3m     3.561 3.561 3.561
BaF2     Fm-3m     6.166 6.166 6.166
```
